# Local structure and the atoms' vibrations: Zr2Si3Se9O, polymorph S2

The nominal charges in Zr2Si3Se9O are Zr +4, Si +4, Se -2 and O -2.

The phonons here are calculated in the learned interatomic potential that was used for the structure search.

Total scattering and X-ray absorption fine structure see distances between atoms, blurred by vibration. Neighbours tend to move together, so the blur is less than their separate motions would give. For two atoms joined by the unit vector d, the mean square relative displacement is σ² = d·U₁·d + d·U₂·d − 2⟨(d·u₁)(d·u₂)⟩, where U is an atom's own mean square displacement and the last term is summed over all the phonons with their phases.

## Polymorph S2

The phonons are the learned potential's, from a supercell of 1260 atoms and a mesh of 22×6×4 wave vectors. Distances are those of its static structure, with no thermal expansion.

### Near contacts

Each row is a set of contacts that symmetry makes equal, in the first shell of its two elements. Two elements are listed if their shortest distance is within 1.25 times the larger of their nearest-neighbour distances. A shell ends at the widest gap in their distances that begins within 1.35 times the shortest. σ² is in Å². The last column is the share of the two atoms' separate motion at 300 K that their moving together removes.

| Pair | Length (Å) | In the primitive cell | σ² at 20 K | σ² at 100 K | σ² at 200 K | σ² at 300 K | σ² at 450 K | σ² at 600 K | Correlation |
| --- | --- | --- | --- | --- | --- | --- | --- | --- | --- |
| Si–O | 1.618 | 1 | 0.0018 | 0.0018 | 0.0018 | 0.0019 | 0.0021 | 0.0023 | 94% |
| Si–O | 1.620 | 1 | 0.0018 | 0.0018 | 0.0018 | 0.0019 | 0.0021 | 0.0024 | 94% |
| Si–O | 1.621 | 1 | 0.0018 | 0.0018 | 0.0018 | 0.0019 | 0.0021 | 0.0024 | 94% |
| Si–O | 1.623 | 1 | 0.0018 | 0.0018 | 0.0018 | 0.0019 | 0.0021 | 0.0024 | 94% |
| Si–O | 1.623 | 1 | 0.0018 | 0.0018 | 0.0018 | 0.0019 | 0.0021 | 0.0024 | 93% |
| Si–O | 1.624 | 1 | 0.0018 | 0.0018 | 0.0018 | 0.0019 | 0.0021 | 0.0024 | 93% |
| Si–Se | 2.257 | 1 | 0.0020 | 0.0020 | 0.0023 | 0.0028 | 0.0037 | 0.0047 | 90% |
| Si–Se | 2.258 | 1 | 0.0020 | 0.0020 | 0.0023 | 0.0028 | 0.0037 | 0.0047 | 88% |
| Si–Se | 2.261 | 1 | 0.0020 | 0.0020 | 0.0023 | 0.0028 | 0.0038 | 0.0048 | 90% |
| Si–Se | 2.262 | 1 | 0.0020 | 0.0021 | 0.0024 | 0.0029 | 0.0038 | 0.0048 | 90% |
| Si–Se | 2.263 | 1 | 0.0020 | 0.0021 | 0.0023 | 0.0029 | 0.0038 | 0.0048 | 92% |
| Si–Se | 2.265 | 1 | 0.0020 | 0.0020 | 0.0023 | 0.0029 | 0.0038 | 0.0048 | 90% |
| Si–Se | 2.265 | 1 | 0.0020 | 0.0021 | 0.0024 | 0.0029 | 0.0038 | 0.0049 | 93% |
| Si–Se | 2.267 | 1 | 0.0020 | 0.0021 | 0.0024 | 0.0029 | 0.0039 | 0.0049 | 90% |
| Si–Se | 2.269 | 1 | 0.0020 | 0.0021 | 0.0024 | 0.0029 | 0.0039 | 0.0050 | 90% |
| Si–Se | 2.272 | 1 | 0.0020 | 0.0021 | 0.0024 | 0.0029 | 0.0039 | 0.0050 | 90% |
| Si–Se | 2.272 | 1 | 0.0021 | 0.0021 | 0.0024 | 0.0030 | 0.0040 | 0.0050 | 92% |
| Si–Se | 2.274 | 1 | 0.0021 | 0.0021 | 0.0024 | 0.0030 | 0.0039 | 0.0050 | 88% |
| Si–Se | 2.280 | 2 | 0.0020 | 0.0020 | 0.0024 | 0.0029 | 0.0038 | 0.0049 | 85% |
| Si–Se | 2.281 | 2 | 0.0020 | 0.0021 | 0.0024 | 0.0029 | 0.0039 | 0.0049 | 85% |
| Si–Se | 2.282 | 2 | 0.0020 | 0.0021 | 0.0024 | 0.0029 | 0.0039 | 0.0049 | 86% |
| Si–Se | 2.282 | 2 | 0.0020 | 0.0021 | 0.0024 | 0.0029 | 0.0039 | 0.0049 | 85% |
| Si–Se | 2.282 | 2 | 0.0020 | 0.0021 | 0.0024 | 0.0029 | 0.0039 | 0.0050 | 86% |
| Si–Se | 2.286 | 2 | 0.0020 | 0.0021 | 0.0024 | 0.0030 | 0.0039 | 0.0050 | 86% |
| Si–Se | 2.291 | 2 | 0.0021 | 0.0021 | 0.0024 | 0.0030 | 0.0040 | 0.0051 | 83% |
| Si–Se | 2.292 | 2 | 0.0021 | 0.0021 | 0.0025 | 0.0031 | 0.0041 | 0.0052 | 85% |
| Si–Se | 2.296 | 2 | 0.0021 | 0.0022 | 0.0025 | 0.0031 | 0.0041 | 0.0053 | 86% |
| Zr–Se | 2.637 | 2 | 0.0019 | 0.0022 | 0.0032 | 0.0044 | 0.0063 | 0.0083 | 78% |
| Zr–Se | 2.644 | 2 | 0.0019 | 0.0023 | 0.0034 | 0.0048 | 0.0069 | 0.0091 | 79% |
| Zr–Se | 2.645 | 2 | 0.0019 | 0.0023 | 0.0034 | 0.0048 | 0.0069 | 0.0091 | 78% |
| Zr–Se | 2.650 | 2 | 0.0020 | 0.0025 | 0.0037 | 0.0052 | 0.0075 | 0.0099 | 75% |
| Zr–Se | 2.650 | 2 | 0.0020 | 0.0024 | 0.0036 | 0.0050 | 0.0072 | 0.0095 | 75% |
| Zr–Se | 2.662 | 2 | 0.0021 | 0.0026 | 0.0040 | 0.0056 | 0.0082 | 0.0108 | 75% |
| Zr–Se | 2.742 | 1 | 0.0021 | 0.0026 | 0.0039 | 0.0055 | 0.0080 | 0.0105 | 79% |
| Zr–Se | 2.751 | 1 | 0.0022 | 0.0027 | 0.0041 | 0.0058 | 0.0085 | 0.0112 | 78% |
| Zr–Se | 2.757 | 1 | 0.0021 | 0.0026 | 0.0039 | 0.0055 | 0.0080 | 0.0106 | 77% |
| Zr–Se | 2.758 | 1 | 0.0021 | 0.0026 | 0.0040 | 0.0056 | 0.0081 | 0.0107 | 79% |
| Zr–Se | 2.763 | 1 | 0.0022 | 0.0026 | 0.0041 | 0.0057 | 0.0083 | 0.0110 | 74% |
| Zr–Se | 2.765 | 2 | 0.0021 | 0.0025 | 0.0038 | 0.0053 | 0.0076 | 0.0100 | 75% |
| Zr–Se | 2.774 | 2 | 0.0021 | 0.0025 | 0.0038 | 0.0053 | 0.0077 | 0.0101 | 73% |
| Zr–Se | 2.776 | 2 | 0.0021 | 0.0025 | 0.0039 | 0.0054 | 0.0079 | 0.0104 | 75% |
| Zr–Se | 2.780 | 2 | 0.0022 | 0.0028 | 0.0044 | 0.0063 | 0.0092 | 0.0121 | 72% |
| Zr–Se | 2.785 | 1 | 0.0023 | 0.0030 | 0.0047 | 0.0066 | 0.0097 | 0.0128 | 75% |
| Zr–Se | 2.787 | 2 | 0.0023 | 0.0030 | 0.0047 | 0.0067 | 0.0098 | 0.0129 | 71% |
| Zr–Se | 2.787 | 2 | 0.0021 | 0.0026 | 0.0040 | 0.0056 | 0.0081 | 0.0107 | 75% |
| Zr–Se | 2.799 | 2 | 0.0022 | 0.0027 | 0.0042 | 0.0059 | 0.0086 | 0.0113 | 73% |
| Zr–Se | 2.800 | 2 | 0.0022 | 0.0027 | 0.0041 | 0.0058 | 0.0085 | 0.0112 | 74% |
| Zr–Se | 2.805 | 2 | 0.0024 | 0.0032 | 0.0052 | 0.0074 | 0.0108 | 0.0143 | 69% |
| Zr–Se | 2.811 | 2 | 0.0024 | 0.0031 | 0.0050 | 0.0072 | 0.0105 | 0.0138 | 72% |
| Zr–Se | 2.813 | 2 | 0.0023 | 0.0030 | 0.0049 | 0.0069 | 0.0101 | 0.0133 | 73% |
| Zr–Se | 2.835 | 2 | 0.0025 | 0.0034 | 0.0055 | 0.0079 | 0.0116 | 0.0153 | 69% |

Where a shell is narrow, a measurement sees its thermal σ² and the static variance of its lengths added together. By kind, and split at any gap of over 0.2 Å, these are:

| Pair | Contacts in the primitive cell | Mean length (Å) | Static variance (Å²) | Thermal σ² at 20 K (Å²) | At 300 K | Range of lengths (Å) | Range of σ² at 300 K |
| --- | --- | --- | --- | --- | --- | --- | --- |
| Si–O | 6 | 1.622 | 0.0000 | 0.0018 | 0.0019 | 1.618 to 1.624 | 0.0019 to 0.0019 |
| Si–Se | 30 | 2.278 | 0.0001 | 0.0020 | 0.0029 | 2.257 to 2.296 | 0.0028 to 0.0031 |
| Zr–Se | 42 | 2.748 | 0.0044 | 0.0022 | 0.0058 | 2.637 to 2.835 | 0.0044 to 0.0079 |

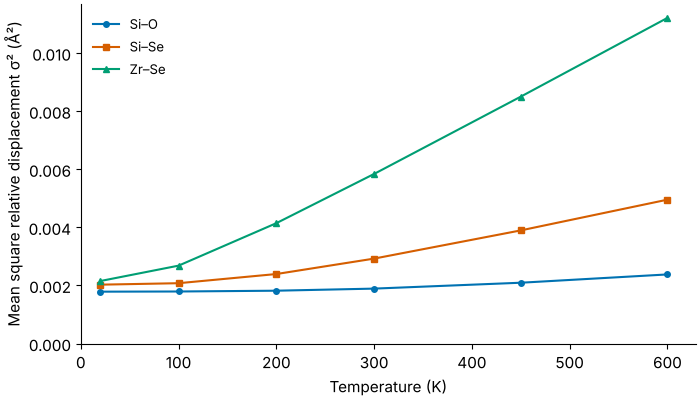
The mean σ² of each kind of near contact in S2. A stiff bond has a small value that rises slowly.

### Pair distribution

Every pair within 13.5 Å adds a Gaussian of variance σ² at its distance. With ρᵢⱼ(r) the pairs of two elements per Å and per atom, each counted from both of its atoms, ρ the atoms per Å³ and w an element's weight, G(r) = Σ wᵢ·wⱼ·ρᵢⱼ(r)/(⟨w⟩²·r) − 4πr·ρ. Here ρ = 1/25.802. For X-rays w is taken as the atomic number, and for neutrons it is the natural element's scattering length in pymatgen's table. At 300 K, in 1/Å²:

| r (Å) | X-rays | neutrons |
| --- | --- | --- |
| 1.20 | −0.58 | −0.58 |
| 1.30 | −0.63 | −0.63 |
| 1.40 | −0.68 | −0.68 |
| 1.50 | −0.73 | −0.71 |
| 1.60 | −0.60 | −0.11 |
| 1.70 | −0.79 | −0.69 |
| 1.80 | −0.88 | −0.88 |
| 1.90 | −0.93 | −0.93 |
| 2.00 | −0.97 | −0.97 |
| 2.10 | −1.01 | −1.01 |
| 2.20 | −0.15 | 0.05 |
| 2.30 | 1.05 | 1.51 |
| 2.40 | −0.97 | −0.93 |
| 2.50 | −1.00 | −1.06 |
| 2.60 | 0.49 | 0.02 |
| 2.70 | 2.28 | 1.32 |
| 2.80 | 2.50 | 1.47 |
| 2.90 | −0.05 | −0.41 |
| 3.00 | −1.24 | −1.25 |
| 3.10 | −1.04 | −0.77 |
| 3.20 | −0.55 | 0.08 |
| 3.30 | 0.12 | 0.61 |
| 3.40 | 1.04 | 1.07 |
| 3.50 | 2.36 | 2.05 |
| 3.60 | 1.97 | 1.73 |
| 3.70 | 0.81 | 0.82 |
| 3.80 | 0.73 | 0.78 |
| 3.90 | 0.55 | 0.60 |
| 4.00 | 0.38 | 0.36 |
| 4.10 | 0.46 | 0.38 |
| 4.20 | 0.12 | 0.13 |
| 4.30 | −0.54 | −0.52 |
| 4.40 | −0.71 | −0.82 |
| 4.50 | −0.62 | −0.80 |
| 4.60 | −0.72 | −0.73 |
| 4.70 | −0.78 | −0.62 |
| 4.80 | −0.86 | −0.65 |
| 4.90 | −0.97 | −0.83 |
| 5.00 | −0.97 | −0.95 |
| 5.10 | −0.69 | −0.74 |
| 5.20 | −0.23 | −0.27 |
| 5.30 | −0.15 | −0.11 |
| 5.40 | −0.48 | −0.40 |
| 5.50 | −0.46 | −0.49 |
| 5.60 | 0.40 | 0.05 |
| 5.70 | 1.21 | 0.66 |
| 5.80 | 0.82 | 0.44 |
| 5.90 | 0.13 | 0.03 |
| 6.00 | 0.06 | 0.11 |
| 6.10 | 0.34 | 0.39 |
| 6.20 | 0.69 | 0.68 |
| 6.30 | 0.88 | 0.85 |
| 6.40 | 1.01 | 0.93 |
| 6.50 | 0.94 | 0.83 |
| 6.60 | 0.51 | 0.50 |
| 6.70 | 0.14 | 0.23 |
| 6.80 | −0.22 | −0.07 |
| 6.90 | −0.55 | −0.40 |
| 7.00 | −0.42 | −0.34 |
| 7.10 | −0.23 | −0.17 |
| 7.20 | −0.58 | −0.38 |
| 7.30 | −0.91 | −0.63 |
| 7.40 | −1.05 | −0.77 |
| 7.50 | −0.93 | −0.78 |
| 7.60 | −0.67 | −0.63 |
| 7.70 | −0.52 | −0.49 |
| 7.80 | −0.46 | −0.40 |
| 7.90 | −0.36 | −0.30 |
| 8.00 | −0.08 | −0.04 |

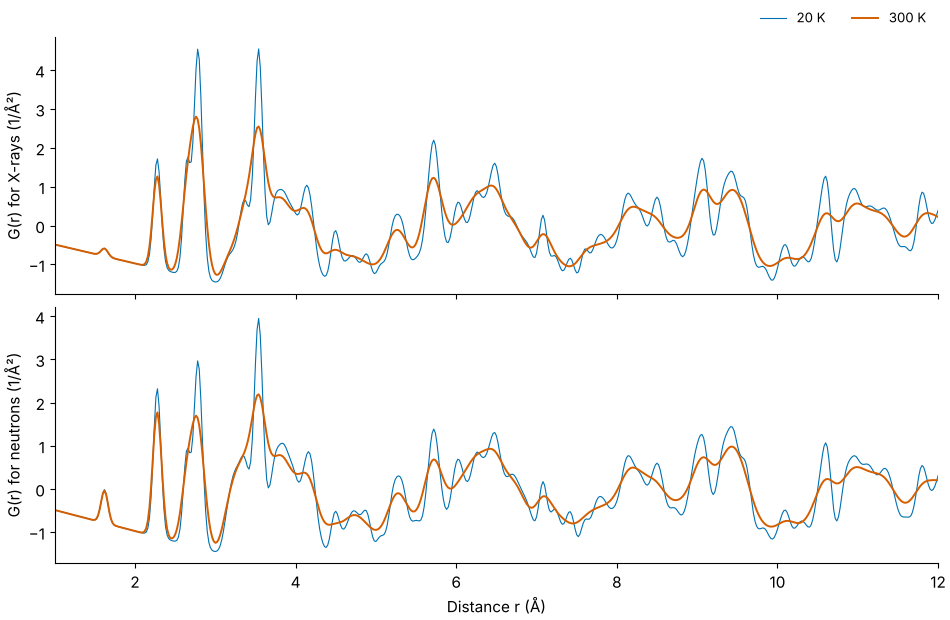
The reduced pair distribution function of S2 at 20 and 300 K, weighted for X-rays and for neutrons. The peaks' widths come from harmonic vibration alone, with no instrument's blur.

### Kinetic energies and isotopes

An atom's kinetic energy K is half of its share of every mode's energy, and its mean force constant is its mass times its mean square angular frequency. K exceeds the classical 3kT/2 by an amount that, when hot, goes as the force constant over the mass, so among one element's sites the stiffest draws the heavy isotopes most. Modes too soft to count elsewhere are given their classical energy here. For a nominal isotope one unit heavier than the element's mean mass m, whether or not it has one, ln β = (K/kT − 3/2)/(m + 1), to first order in the mass. For the first site below at 300 K that is (59.529/25.852 − 1.5)/(16.00 + 1) = 47.22×10⁻³. Between two phases at equilibrium the difference of their 1000 ln β is the vibrational part of the fractionation, per thousand. In the heaviest elements the nucleus's size matters more.

| Element | Atoms | Nearest neighbour (Å) | K at 20 K (meV) | K at 300 K | K at 600 K | Force constant (N/m) | 1000 ln β at 300 K | At 600 K |
| --- | --- | --- | --- | --- | --- | --- | --- | --- |
| O | 1 | 1.620 | 44.291 | 59.529 | 89.993 | 343 | 47.22 | 14.15 |
| O | 1 | 1.618 | 44.320 | 59.681 | 90.128 | 347 | 47.57 | 14.30 |
| O | 1 | 1.623 | 44.161 | 59.356 | 89.868 | 339 | 46.83 | 14.01 |
| Si | 1 | 1.620 | 39.954 | 53.563 | 85.671 | 376 | 19.66 | 5.40 |
| Si | 1 | 1.618 | 39.954 | 53.576 | 85.683 | 376 | 19.68 | 5.40 |
| Si | 1 | 2.257 | 34.604 | 49.566 | 83.229 | 257 | 14.35 | 3.77 |
| Si | 1 | 1.621 | 39.797 | 53.441 | 85.598 | 372 | 19.50 | 5.35 |
| Si | 1 | 1.624 | 39.718 | 53.371 | 85.551 | 370 | 19.41 | 5.32 |
| Si | 1 | 2.261 | 34.767 | 49.669 | 83.285 | 260 | 14.48 | 3.81 |
| Si | 1 | 1.623 | 39.645 | 53.344 | 85.539 | 369 | 19.37 | 5.31 |
| Si | 1 | 1.623 | 39.581 | 53.303 | 85.516 | 368 | 19.32 | 5.29 |
| Si | 1 | 2.263 | 34.559 | 49.535 | 83.211 | 256 | 14.31 | 3.76 |
| Se | 1 | 2.265 | 14.970 | 41.121 | 78.751 | 151 | 1.13 | 0.29 |
| Se | 1 | 2.282 | 13.932 | 41.134 | 78.768 | 153 | 1.14 | 0.29 |
| Se | 1 | 2.272 | 14.786 | 41.066 | 78.723 | 147 | 1.11 | 0.28 |
| Se | 1 | 2.291 | 13.718 | 41.036 | 78.716 | 147 | 1.09 | 0.28 |
| Se | 1 | 2.257 | 14.595 | 41.073 | 78.730 | 148 | 1.11 | 0.28 |
| Se | 1 | 2.272 | 14.375 | 40.983 | 78.682 | 142 | 1.07 | 0.27 |
| Se | 1 | 2.650 | 14.768 | 40.859 | 78.608 | 132 | 1.01 | 0.25 |
| Se | 1 | 2.645 | 14.549 | 40.804 | 78.580 | 129 | 0.98 | 0.25 |
| Se | 1 | 2.280 | 14.012 | 41.166 | 78.785 | 155 | 1.16 | 0.30 |
| Se | 1 | 2.262 | 14.692 | 41.031 | 78.705 | 145 | 1.09 | 0.28 |
| Se | 1 | 2.282 | 14.083 | 41.143 | 78.772 | 154 | 1.14 | 0.29 |
| Se | 1 | 2.258 | 14.891 | 41.095 | 78.738 | 149 | 1.12 | 0.29 |
| Se | 1 | 2.296 | 13.376 | 40.941 | 78.667 | 140 | 1.05 | 0.27 |
| Se | 1 | 2.265 | 14.332 | 40.998 | 78.690 | 143 | 1.07 | 0.27 |
| Se | 1 | 2.261 | 14.443 | 41.029 | 78.707 | 145 | 1.09 | 0.28 |
| Se | 1 | 2.637 | 15.129 | 40.953 | 78.657 | 138 | 1.05 | 0.27 |
| Se | 1 | 2.650 | 14.852 | 40.872 | 78.615 | 133 | 1.01 | 0.26 |
| Se | 1 | 2.282 | 14.036 | 41.174 | 78.788 | 156 | 1.16 | 0.30 |
| Se | 1 | 2.274 | 14.819 | 41.060 | 78.719 | 147 | 1.10 | 0.28 |
| Se | 1 | 2.286 | 13.770 | 41.095 | 78.747 | 151 | 1.12 | 0.29 |
| Se | 1 | 2.267 | 14.541 | 40.983 | 78.680 | 142 | 1.07 | 0.27 |
| Se | 1 | 2.292 | 13.593 | 40.992 | 78.693 | 144 | 1.07 | 0.28 |
| Se | 1 | 2.263 | 14.763 | 41.103 | 78.744 | 150 | 1.12 | 0.29 |
| Se | 1 | 2.269 | 14.097 | 40.926 | 78.653 | 138 | 1.04 | 0.27 |
| Se | 1 | 2.644 | 14.887 | 40.895 | 78.627 | 135 | 1.02 | 0.26 |
| Se | 1 | 2.662 | 14.612 | 40.813 | 78.585 | 129 | 0.98 | 0.25 |
| Se | 1 | 2.281 | 14.001 | 41.139 | 78.771 | 154 | 1.14 | 0.29 |
| Zr | 1 | 2.650 | 15.940 | 41.314 | 78.843 | 187 | 1.06 | 0.27 |
| Zr | 1 | 2.645 | 16.214 | 41.382 | 78.878 | 192 | 1.09 | 0.28 |
| Zr | 1 | 2.650 | 16.137 | 41.371 | 78.873 | 191 | 1.09 | 0.28 |
| Zr | 1 | 2.637 | 16.360 | 41.430 | 78.903 | 196 | 1.11 | 0.28 |
| Zr | 1 | 2.662 | 15.855 | 41.295 | 78.833 | 186 | 1.06 | 0.27 |
| Zr | 1 | 2.644 | 16.093 | 41.354 | 78.864 | 190 | 1.08 | 0.27 |

## Limits

The motion is harmonic, so the peaks are symmetric. These values have no error bar of their own. No separate long-range electric term is added to the phonons, so the splitting of longitudinal from transverse optical modes is missing at Γ and rough near it.
